# X-ray absorption at the K edges: Zn4HI7, polymorph S24

The nominal charges in Zn4HI7 are Zn +2, H -1 and I -1.

At a K edge an X-ray lifts a 1s electron into the empty states that have p character at the same atom. The edge's place follows the atom's charge, and its shape the neighbours' arrangement, so it is a fingerprint of the site that needs no long-range order. An electron-loss spectrum at small angles has the same shape.

The hole pulls those states down, so it is put in. For each absorbing site a supercell is converged in r²SCAN at a cutoff of 450 eV, with the atoms held and one electron taken from that atom's 1s shell. With that density held, many more bands are found on a mesh at least as fine, and VASP sums the dipole transitions into the imaginary permittivity ε₂. It prints that multiplied by the factor CH_AMPLIFICATION, and the cross-section is σ = ωε₂V/c, with V the supercell's volume.

A transition's energy is the cost of making the hole, plus the empty level's own energy, which in a metal is counted from the Fermi level. That holds a constant of the absorber's PAW file, so only differences between crystals have meaning. The absorbing atom can have a fuller PAW file than the others, with its hole or without, so one supercell's energy and count of electrons can differ from one absorbing element to the next. The holes are made on sites that are picked to differ in the ground state's core levels and in neighbours, and each stands for the sites that are most like it in both. Quadrupole transitions, spin–orbit coupling, vibrations, multiplets and the hole's lifetime are left out.

Polymorph S24 has the space group C2/c and 24 atoms in its cell. Taken as metals: Zn.

For reference, ZnI2, H2 and Zn are relaxed in the same way and put through the same calculation. They made up the lowest mixture of competing phases at 0 K in the learned potential of the structure search. DFT may favour another mixture, so a sample that split could hold other phases, with other spectra.

## Zn4HI7, polymorph S24

Within 0.02 Å its space group is C2/c, and its cell of 24 atoms has these vectors in Å, which fix x, y and z: a₁ = (8.2423, -0.0001, -0.0135); a₂ = (-1.8825, 8.0240, -0.0139); a₃ = (-0.3086, -0.3951, 13.0033). Each atom's number in VASP's tables for this cell (a supercell has its own), its site and its fractional coordinates are:

```
  1 H1    0.63355 0.36624 0.25001
  2 H1    0.36645 0.63376 0.74999
  3 Zn1   0.77281 0.42088 0.34592
  4 Zn1   0.57898 0.22702 0.15402
  5 Zn2   0.25270 0.06091 0.65486
  6 Zn2   0.06066 0.25198 0.15489
  7 Zn2   0.74730 0.93909 0.34514
  8 Zn1   0.42102 0.77298 0.84598
  9 Zn2   0.93934 0.74802 0.84511
 10 Zn1   0.22719 0.57911 0.65408
 11 I1    0.25033 0.81798 0.52149
 12 I2    0.33051 0.29794 0.04769
 13 I3    0.97374 0.02701 0.75007
 14 I1    0.18202 0.74978 0.97850
 15 I4    0.92054 0.49577 0.71668
 16 I2    0.29809 0.33061 0.54765
 17 I1    0.81798 0.25022 0.02150
 18 I4    0.50474 0.07956 0.78328
 19 I1    0.74967 0.18202 0.47851
 20 I2    0.66949 0.70206 0.95231
 21 I4    0.07946 0.50423 0.28332
 22 I4    0.49526 0.92044 0.21672
 23 I3    0.02626 0.97299 0.24993
 24 I2    0.70191 0.66939 0.45235
```

| Site | Atoms in the cell | Neighbours (within 1.2 times either atom's nearest, as they are or scaled by covalent radii, with no atom but hydrogen between; a cation among anions lists only those) |
| --- | --- | --- |
| H1 | 2 | 2 Zn at 1.66 Å |
| Zn1 | 4 | 1 H at 1.66 Å; 3 I at 2.62–2.63 Å |
| Zn2 | 4 | 4 I at 2.60–2.61 Å |
| I1 | 4 | 2 Zn at 2.61–2.63 Å |
| I2 | 4 | 2 Zn at 2.61–2.63 Å |
| I3 | 2 | 2 Zn at 2.60 Å |
| I4 | 4 | 2 Zn at 2.61–2.62 Å |

Its holes are made in a supercell of 72 atoms, in which a hole's images lie at least 12.9 Å away. The electron leaves the cell, whose charge a uniform background cancels.

With this electronic permittivity, from r²SCAN for independent particles, the images' energy is 0.353 eV.

```
  frequency dependent      REAL DIELECTRIC FUNCTION (independent particle, no local field effects) density-density
     E(ev)        X           Y           Z          XY          YZ          ZX
  --------------------------------------------------------------------------------------------------------------
    0.000000    4.302157    4.275413    4.154788   -0.056900   -0.075045   -0.059785
```

A hole in Zn1's 1s shell, on a 2×2×2 mesh. The settings with the hole are below, and then the last cycles without it and with it.

```
ENCUT = 450
LREAL = Auto
NBANDS = 305
ISMEAR = 0
SIGMA = 0.03
METAGGA = R2SCAN
ICORELEVEL = 2
CLNT = 2
CLN = 1
CLL = 0
CLZ = 1
NELECT = 588.0

       N       E                     dE             d eps       ncg     rms          rms(c)
DAV:  11    -0.130915685896E+04    0.19513E-03   -0.43100E-04  4260   0.233E-01    0.146E-02
DAV:  12    -0.130915688873E+04   -0.29774E-04   -0.23144E-04  3885   0.622E-02
   1 F= -.13091569E+04 E0= -.13091569E+04  d E =-.720685E-17
the core state eigenenergies are
   7-  1s  -9584.0112  2s  -1174.1279  2p  -1021.0476  3s   -132.8403  3p    -86.2303

       N       E                     dE             d eps       ncg     rms          rms(c)
DAV:  16    -0.140474397821E+04    0.33276E-03   -0.84584E-04  6195   0.135E-01    0.335E-01
DAV:  17    -0.140474393267E+04    0.45536E-04   -0.40686E-04  4800   0.397E-02
   1 F= -.14047439E+04 E0= -.14047439E+04  d E =-.582116E-17
```

The transitions use 1740 bands on a 3×2×2 mesh, and are amplified 4e+06 times. These are VASP's rows round the strongest, with the energy in eV on its own scale and ε₂ along xx, yy and zz, cut of the off-diagonal columns, which aren't used:

```
   9529.030172428740      0.055166917069      0.067520436497      0.468517037530
   9529.054285865141      0.109296095176      0.110780978581      0.882157850848
   9529.078399301543      0.199708082037      0.192729455108      1.195859475339
   9529.102512737943      0.419069358664      0.395874740956      1.107316891629
   9529.126626174346      0.915680663431      0.834028484065      0.704961561318
   9529.150739610746      1.588350356764      1.398364375444      0.356851216609
   9529.174853047149      1.950641596131      1.665501964345      0.225316224788
   9529.198966483549      1.673041197592      1.393484853658      0.231968486345
   9529.223079919950      1.038580509003      0.868747797210      0.287216150844
   9529.247193356352      0.529371472444      0.492552488457      0.343616396876
   9529.271306792753      0.287446024060      0.349833876987      0.372470054809
   9529.295420229155      0.195983157353      0.317788798075      0.385810903421
   9529.319533665555      0.169703973688      0.304916841866      0.419864474748
```

In the strongest row the mean of xx, yy and zz is 1.28, so before any further broadening σ = 9529.2 eV × (1.28/4e+06) × 2580 Å³/(ħc = 1973.3 eV Å) = 0.399 Mb, as 1 Å² is 100 Mb. The table's scale differs from the bands' by a constant, and on theirs that row is at 4.23 eV.

With the PAW file's arbitrary constant, the hole changes the energy by (-1404.744) − (-1309.157) = -95.587 eV, and the lowest empty level is at 2.616 eV. So on the scale with that constant, which isn't the photon's energy, the transitions begin at -92.971 eV. This site stands for Zn1.

A hole in Zn2's 1s shell, on a 2×2×2 mesh. The settings with the hole are below, and then the last cycles without it and with it.

```
ENCUT = 450
LREAL = Auto
NBANDS = 305
ISMEAR = 0
SIGMA = 0.03
METAGGA = R2SCAN
ICORELEVEL = 2
CLNT = 2
CLN = 1
CLL = 0
CLZ = 1
NELECT = 588.0

       N       E                     dE             d eps       ncg     rms          rms(c)
DAV:  12    -0.130915802523E+04    0.16257E-03   -0.10524E-04  3345   0.105E-01    0.181E-02
DAV:  13    -0.130915797386E+04    0.51370E-04   -0.13508E-04  3030   0.610E-02
   1 F= -.13091580E+04 E0= -.13091580E+04  d E =-.179400E-16
the core state eigenenergies are
   7-  1s  -9583.9952  2s  -1174.1044  2p  -1021.0241  3s   -132.8459  3p    -86.2380

       N       E                     dE             d eps       ncg     rms          rms(c)
DAV:  14    -0.140475617465E+04   -0.10699E-02   -0.13225E-02  5430   0.236E-01    0.294E-01
DAV:  15    -0.140475617120E+04    0.34554E-05   -0.61434E-04  5565   0.855E-02
   1 F= -.14047562E+04 E0= -.14047562E+04  d E =-.122258E-13
```

The transitions use 1740 bands on a 3×2×2 mesh, and are amplified 4e+06 times. These are VASP's rows round the strongest, with the energy in eV on its own scale and ε₂ along xx, yy and zz, cut of the off-diagonal columns, which aren't used:

```
   9529.877849402974      0.231514462135      0.242675084875      0.290766816423
   9529.901961110916      0.266952834311      0.247437457387      0.270420320483
   9529.926072818860      0.349020025911      0.243835024814      0.302311796000
   9529.950184526802      0.486720936497      0.239086166578      0.362150047047
   9529.974296234746      0.693967361736      0.252522951046      0.459902767064
   9529.998407942690      0.897693277263      0.301300751244      0.635290211727
   9530.022519650633      0.968960686236      0.355904582320      0.812768655082
   9530.046631358577      0.894309327311      0.355507888497      0.850695475317
   9530.070743066521      0.751303559796      0.304980334278      0.808833235552
   9530.094854774463      0.603564410426      0.265757007746      0.893253501933
   9530.118966482407      0.527721825700      0.263937386164      1.127715964516
   9530.143078190351      0.546231277070      0.270741054093      1.281419657785
   9530.167189898293      0.588472003812      0.250910744871      1.165423347112
```

In the strongest row the mean of xx, yy and zz is 0.713, so before any further broadening σ = 9530.0 eV × (0.713/4e+06) × 2580 Å³/(ħc = 1973.3 eV Å) = 0.222 Mb, as 1 Å² is 100 Mb. The table's scale differs from the bands' by a constant, and on theirs that row is at 5.08 eV.

With the PAW file's arbitrary constant, the hole changes the energy by (-1404.756) − (-1309.158) = -95.598 eV, and the lowest empty level is at 2.684 eV. So on the scale with that constant, which isn't the photon's energy, the transitions begin at -92.915 eV. This site stands for Zn2.

A hole in I2's 1s shell, on a 2×2×2 mesh. The settings with the hole are below, and then the last cycles without it and with it.

```
ENCUT = 450
LREAL = Auto
NBANDS = 305
ISMEAR = 0
SIGMA = 0.03
METAGGA = R2SCAN
ICORELEVEL = 2
CLNT = 3
CLN = 1
CLL = 0
CLZ = 1
NELECT = 588.0

       N       E                     dE             d eps       ncg     rms          rms(c)
DAV:   9    -0.130916382385E+04   -0.10256E-03   -0.61475E-04  5580   0.107E-01    0.123E-01
DAV:  10    -0.130916379477E+04    0.29075E-04   -0.65673E-05  3060   0.662E-02
   1 F= -.13091638E+04 E0= -.13091638E+04  d E =-.105541E-16
the core state eigenenergies are
  31-  1s -33096.9465  2s  -5135.2649  2p  -4614.9161  3s  -1042.7795  3p   -872.9714
       3d   -618.8887  4s   -182.6745  4p   -128.8961  4d    -49.8357

       N       E                     dE             d eps       ncg     rms          rms(c)
DAV:  17    -0.721077871337E+03   -0.86983E-04   -0.90668E-04  5430   0.166E-01    0.403E-02
DAV:  18    -0.721077885694E+03   -0.14357E-04   -0.10772E-04  3705   0.359E-02
   1 F= -.72107789E+03 E0= -.72107789E+03  d E =-.950840E-19
```

The transitions use 1740 bands on a 3×2×2 mesh, and are amplified 4e+07 times. These are VASP's rows round the strongest, with the energy in eV on its own scale and ε₂ along xx, yy and zz, cut of the off-diagonal columns, which aren't used:

```
  32980.005518201455      0.005746990599      0.002074083677      0.015593796572
  32980.030190786936      0.019867218671      0.000236481467      0.001991843460
  32980.054863372425      0.100815658139      0.000179715126      0.002899435272
  32980.079535957906      0.367294953059      0.000858439407      0.014127093618
  32980.104208543387      0.968663225596      0.002896937466      0.047511164803
  32980.128881128869      1.829994533323      0.006347826908      0.104826805652
  32980.153553714350      2.392154525994      0.008964091406      0.149782683423
  32980.178226299839      2.087642578460      0.008103699469      0.137270210790
  32980.202898885320      1.186051834305      0.004663457773      0.080131053297
  32980.227571470801      0.432116750999      0.001700825752      0.029647247837
  32980.252244056283      0.100084962107      0.000391791253      0.006926793316
  32980.276916641771      0.014656898129      0.000056845957      0.001018977687
  32980.301589227252      0.001351793273      0.000005182755      0.000094136714
```

In the strongest row the mean of xx, yy and zz is 0.85, so before any further broadening σ = 32980.2 eV × (0.85/4e+07) × 2580 Å³/(ħc = 1973.3 eV Å) = 0.0917 Mb, as 1 Å² is 100 Mb. The table's scale differs from the bands' by a constant, and on theirs that row is at 3.67 eV.

With the PAW file's arbitrary constant, the hole changes the energy by (-721.078) − (-1309.164) = 588.086 eV, and the lowest empty level is at 3.392 eV. So on the scale with that constant, which isn't the photon's energy, the transitions begin at 591.478 eV. This site stands for I1, I2, I3, I4.

## ZnI2, a competing phase

Within 0.02 Å its space group is I41/acd, and its cell of 48 atoms has these vectors in Å, which fix x, y and z: a₁ = (-12.2083, 0.0000, 0.0000); a₂ = (0.0000, 12.2083, 0.0000); a₃ = (6.1042, -6.1042, -11.8009). Each atom's number in VASP's tables for this cell (a supercell has its own), its site and its fractional coordinates are:

```
  1 Zn1   0.06328 0.05091 0.87588
  2 Zn1   0.44909 0.43672 0.12412
  3 Zn1   0.67504 0.68740 0.12412
  4 Zn1   0.43740 0.69909 0.62412
  5 Zn1   0.18672 0.92504 0.62412
  6 Zn1   0.80091 0.06260 0.37588
  7 Zn1   0.57496 0.31328 0.37588
  8 Zn1   0.81260 0.82496 0.87588
  9 Zn1   0.68672 0.19909 0.62412
 10 Zn1   0.30091 0.81328 0.37588
 11 Zn1   0.07496 0.56260 0.37588
 12 Zn1   0.31260 0.55091 0.87588
 13 Zn1   0.56328 0.32496 0.87588
 14 Zn1   0.94909 0.18740 0.12412
 15 Zn1   0.17504 0.93672 0.12412
 16 Zn1   0.93740 0.42504 0.62412
 17 I1    0.23973 0.00131 0.50101
 18 I1    0.75131 0.51128 0.00101
 19 I1    0.24970 0.48973 0.00101
 20 I1    0.98872 0.74869 0.99899
 21 I1    0.01027 0.25030 0.99899
 22 I1    0.49869 0.26027 0.49899
 23 I1    0.00030 0.23872 0.49899
 24 I1    0.26128 0.49970 0.50101
 25 I1    0.51027 0.24869 0.99899
 26 I1    0.99869 0.73872 0.49899
 27 I1    0.50030 0.76027 0.49899
 28 I1    0.76128 0.50131 0.50101
 29 I1    0.73973 0.99970 0.50101
 30 I1    0.25131 0.98973 0.00101
 31 I1    0.74970 0.01128 0.00101
 32 I1    0.48872 0.75030 0.99899
 33 I2    0.36486 0.87500 0.25000
 34 I2    0.62500 0.13514 0.75000
 35 I2    0.12500 0.61486 0.75000
 36 I2    0.88514 0.37500 0.25000
 37 I2    0.38514 0.37500 0.25000
 38 I2    0.12500 0.11486 0.75000
 39 I2    0.62500 0.63514 0.75000
 40 I2    0.86486 0.87500 0.25000
 41 I3    0.61986 0.11986 0.23972
 42 I3    0.86986 0.86986 0.73972
 43 I3    0.63014 0.63014 0.26028
 44 I3    0.38014 0.88014 0.76028
 45 I3    0.13014 0.13014 0.26028
 46 I3    0.88014 0.38014 0.76028
 47 I3    0.11986 0.61986 0.23972
 48 I3    0.36986 0.36986 0.73972
```

| Site | Atoms in the cell | Neighbours (within 1.2 times either atom's nearest, as they are or scaled by covalent radii, with no atom but hydrogen between; a cation among anions lists only those) |
| --- | --- | --- |
| Zn1 | 16 | 4 I at 2.61–2.63 Å |
| I1 | 16 | 2 Zn at 2.61–2.63 Å |
| I2 | 8 | 2 Zn at 2.63 Å |
| I3 | 8 | 2 Zn at 2.61 Å |

Its holes are made in a supercell of 48 atoms, in which a hole's images lie at least 12.2 Å away. The electron leaves the cell, whose charge a uniform background cancels.

With this electronic permittivity, from r²SCAN for independent particles, the images' energy is 0.379 eV.

```
  frequency dependent      REAL DIELECTRIC FUNCTION (independent particle, no local field effects) density-density
     E(ev)        X           Y           Z          XY          YZ          ZX
  --------------------------------------------------------------------------------------------------------------
    0.000000    4.516964    4.516964    4.541445   -0.000000   -0.000000    0.000000
```

A hole in Zn1's 1s shell, on a 2×2×2 mesh. The settings with the hole are below, and then the last cycles without it and with it.

```
ENCUT = 450
LREAL = Auto
NBANDS = 216
ISMEAR = 0
SIGMA = 0.03
METAGGA = R2SCAN
ICORELEVEL = 2
CLNT = 1
CLN = 1
CLL = 0
CLZ = 1
NELECT = 416.0

       N       E                     dE             d eps       ncg     rms          rms(c)
DAV:   6    -0.961919203257E+03   -0.46546E-03   -0.45120E-03  4815   0.290E-01    0.300E-01
DAV:   7    -0.961919239522E+03   -0.36265E-04   -0.24118E-04  3510   0.139E-01
   1 F= -.96191924E+03 E0= -.96191924E+03  d E =-.403382E-15
the core state eigenenergies are
   1-  1s  -9583.4198  2s  -1173.5224  2p  -1020.4426  3s   -132.2671  3p    -85.6591

       N       E                     dE             d eps       ncg     rms          rms(c)
DAV:  18    -0.105815132014E+04   -0.71600E-04   -0.64419E-04  4560   0.138E-01    0.153E-01
DAV:  19    -0.105815136774E+04   -0.47601E-04   -0.14684E-04  2970   0.364E-02
   1 F= -.10581514E+04 E0= -.10581514E+04  d E =-.298894E-13
```

The transitions use 1200 bands on a 3×3×2 mesh, and are amplified 4e+06 times. These are VASP's rows round the strongest, with the energy in eV on its own scale and ε₂ along xx, yy and zz, cut of the off-diagonal columns, which aren't used:

```
   9530.719098247208      0.665903877260      0.993863035417      1.044508807946
   9530.743195942421      0.704476524192      1.096231873692      0.930604133734
   9530.767293637635      0.738609354395      1.006086773212      0.853759445284
   9530.791391332848      0.792906808964      0.916462036309      1.037724697162
   9530.815489028062      0.946063770349      1.055114096475      1.463210465637
   9530.839586723276      1.190639986324      1.370719681001      1.852341752162
   9530.863684418489      1.481123519664      1.560791442048      1.967729009986
   9530.887782113703      1.740620031651      1.392608946523      1.755690533739
   9530.911879808917      1.840548164471      1.026890488850      1.327750815330
   9530.935977504130      1.700142712232      0.801660376753      0.906009241346
   9530.960075199344      1.314546567101      0.746901767936      0.593126390828
   9530.984172894556      0.809380887883      0.642602377097      0.346774416073
   9531.008270589769      0.408882568263      0.418462725568      0.171627698892
```

In the strongest row the mean of xx, yy and zz is 1.67, so before any further broadening σ = 9530.9 eV × (1.67/4e+06) × 1759 Å³/(ħc = 1973.3 eV Å) = 0.355 Mb, as 1 Å² is 100 Mb. The table's scale differs from the bands' by a constant, and on theirs that row is at 5.92 eV.

With the PAW file's arbitrary constant, the hole changes the energy by (-1058.151) − (-961.919) = -96.232 eV, and the lowest empty level is at 3.281 eV. So on the scale with that constant, which isn't the photon's energy, the transitions begin at -92.951 eV. This site stands for Zn1.

A hole in I1's 1s shell, on a 2×2×2 mesh. The settings with the hole are below, and then the last cycles without it and with it.

```
ENCUT = 450
LREAL = Auto
NBANDS = 216
ISMEAR = 0
SIGMA = 0.03
METAGGA = R2SCAN
ICORELEVEL = 2
CLNT = 2
CLN = 1
CLL = 0
CLZ = 1
NELECT = 416.0

       N       E                     dE             d eps       ncg     rms          rms(c)
DAV:   8    -0.961925554978E+03   -0.27663E-03   -0.68817E-04  4320   0.297E-01    0.901E-02
DAV:   9    -0.961925557824E+03   -0.28462E-05   -0.21892E-04  3045   0.121E-01
   1 F= -.96192556E+03 E0= -.96192556E+03  d E =-.204945E-15
the core state eigenenergies are
  17-  1s -33096.3657  2s  -5134.6850  2p  -4614.3361  3s  -1042.2012  3p   -872.3931
       3d   -618.3103  4s   -182.0994  4p   -128.3215  4d    -49.2620

       N       E                     dE             d eps       ncg     rms          rms(c)
DAV:  16    -0.374502022986E+03    0.76024E-04   -0.49395E-04  4230   0.530E-02    0.289E-01
DAV:  17    -0.374501992206E+03    0.30780E-04   -0.10697E-04  2670   0.219E-02
   1 F= -.37450199E+03 E0= -.37450199E+03  d E =-.191825E-21
```

The transitions use 1200 bands on a 3×3×2 mesh, and are amplified 4e+07 times. These are VASP's rows round the strongest, with the energy in eV on its own scale and ε₂ along xx, yy and zz, cut of the off-diagonal columns, which aren't used:

```
  32980.668495031146      0.040298690631      1.919711921480      0.044323841322
  32980.693164459073      0.084128297634      1.794095353644      0.087553440183
  32980.717833887000      0.207199101902      1.301570519061      0.210167102681
  32980.742503314927      0.520640667988      0.761319282370      0.527536507474
  32980.767172742853      1.098817453964      0.364326831443      1.115155351621
  32980.791842170780      1.692191258500      0.151598856516      1.717525136836
  32980.816511598707      1.778227659767      0.065893469860      1.804376152485
  32980.841181026626      1.241154650037      0.030544042446      1.259657372358
  32980.865850454553      0.567284970380      0.011922309512      0.576253855322
  32980.890519882480      0.167831809284      0.003316792881      0.170739222530
  32980.915189310406      0.031798810430      0.000617464001      0.032410674456
  32980.939858738333      0.003823279076      0.000074835511      0.003904944791
  32980.964528166260      0.000289618507      0.000006726921      0.000296428426
```

In the strongest row the mean of xx, yy and zz is 1.22, so before any further broadening σ = 32980.8 eV × (1.22/4e+07) × 1759 Å³/(ħc = 1973.3 eV Å) = 0.0894 Mb, as 1 Å² is 100 Mb. The table's scale differs from the bands' by a constant, and on theirs that row is at 4.33 eV.

With the PAW file's arbitrary constant, the hole changes the energy by (-374.502) − (-961.926) = 587.424 eV, and the lowest empty level is at 4.006 eV. So on the scale with that constant, which isn't the photon's energy, the transitions begin at 591.429 eV. This site stands for I1, I2, I3.

## H2, a competing phase

It has no runs with a core hole.

## Zn, a competing phase

Within 0.02 Å its space group is P63/mmc, and its cell of 2 atoms has these vectors in Å, which fix x, y and z: a₁ = (2.6043, 0.0000, 0.0000); a₂ = (-1.3021, 2.2554, 0.0000); a₃ = (0.0000, 0.0000, 4.8466). Each atom's number in VASP's tables for this cell (a supercell has its own), its site and its fractional coordinates are:

```
  1 Zn1   0.33333 0.66667 0.25000
  2 Zn1   0.66667 0.33333 0.75000
```

| Site | Atoms in the cell | Neighbours (within 1.2 times either atom's nearest, as they are or scaled by covalent radii, with no atom but hydrogen between; a cation among anions lists only those) |
| --- | --- | --- |
| Zn1 | 2 | 12 Zn at 2.60–2.85 Å |

Its holes are made in a supercell of 32 atoms, in which a hole's images lie at least 8.4 Å away. It has no gap, so the electron stays in the cell, at the Fermi level.

A hole in Zn1's 1s shell, on a 5×5×5 mesh. The settings with the hole are below, and then the last cycles without it and with it.

```
ENCUT = 450
LREAL = Auto
NBANDS = 207
ISMEAR = 0
SIGMA = 0.1
METAGGA = R2SCAN
ICORELEVEL = 2
CLNT = 1
CLN = 1
CLL = 0
CLZ = 1
NELECT = 385.0

       N       E                     dE             d eps       ncg     rms          rms(c)
DAV:   9    -0.284686918155E+03    0.77578E-04   -0.74711E-05  6371   0.516E-02    0.165E-02
DAV:  10    -0.284686928112E+03   -0.99570E-05   -0.45236E-05  6051   0.134E-01
   1 F= -.28468693E+03 E0= -.28467140E+03  d E =-.310524E-01
the core state eigenenergies are
   1-  1s  -9583.0197  2s  -1173.1975  2p  -1020.1169  3s   -131.6693  3p    -85.0426

       N       E                     dE             d eps       ncg     rms          rms(c)
DAV:  15    -0.378866643078E+03    0.64447E-04   -0.15653E-04  8523   0.573E-02    0.243E-02
DAV:  16    -0.378866649433E+03   -0.63547E-05   -0.16004E-05  6072   0.357E-02
   1 F= -.37886665E+03 E0= -.37885363E+03  d E =-.260459E-01
```

The transitions use 464 bands on a 5×6×6 mesh, and are amplified 4e+06 times. These are VASP's rows round the strongest, with the energy in eV on its own scale and ε₂ along xx, yy and zz, cut of the off-diagonal columns, which aren't used:

```
   9538.739290250276      0.853446798656      0.883180055443      0.724772445387
   9538.763374023265      0.860029444824      0.849401570883      0.782783134453
   9538.787457796254      0.897088007251      0.815761258041      0.855577646177
   9538.811541569245      0.947375274934      0.812505051886      0.935500264198
   9538.835625342233      0.975701871733      0.840260954070      1.027766138562
   9538.859709115222      1.003722213203      0.899165020003      1.066999551753
   9538.883792888211      1.059101076803      0.973030156531      1.023585522322
   9538.907876661200      1.079694435522      1.011689882366      0.958882180042
   9538.931960434189      0.996182924919      0.991787026450      0.892341435138
   9538.956044207178      0.845709804396      0.928855232216      0.797895732452
   9538.980127980167      0.705363617383      0.836751985793      0.710794823047
   9539.004211753156      0.626613639737      0.768758492268      0.688430597148
   9539.028295526145      0.634395713620      0.792134654620      0.722016542701
```

In the strongest row the mean of xx, yy and zz is 1.02, so before any further broadening σ = 9538.9 eV × (1.02/4e+06) × 455 Å³/(ħc = 1973.3 eV Å) = 0.0561 Mb, as 1 Å² is 100 Mb. The table's scale differs from the bands' by a constant, and on theirs that row is at 13.94 eV.

With the PAW file's arbitrary constant, the hole changes the energy by (-378.854) − (-284.671) = -94.182 eV, and the lowest empty level is at 3.687 eV, with the Fermi level at 3.637. So on the scale with that constant, which isn't the photon's energy, the transitions begin at -94.132 eV. This site stands for Zn1.

## The spectra

Each is the mean over directions and sites, broadened by a Gaussian of 0.7 eV and a Lorentzian of 0.4 eV. Energies are counted from where the reference's curve first reaches half its greatest height. Two crystals' maxima need not be the same features. So the reference's whole curve is moved, in steps of 0.01 eV up to 4 either way, and scaled, until it fits the other best by least squares, leaving out the last 4 eV. The misfit is the root mean square of what is left, as a share of the curve's own, and the shift is given only where that is under 15%. Transitions are kept up to 20 eV above the lowest empty level, or until bands run out, so an edge with weak low states ends soon after its main peak. A charged cell's images would raise a tightly bound final state by their energy and lower a free one by as much, so they aren't corrected for. The error bar is the largest of the difference between two crystals' image energies, the fit's own uncertainty, taken as half the range of shifts whose misfit is within a tenth of the best, and the spectra's step of 0.05 eV. In S24 these sites' edges stand in for their element's other sites: I2 (of 4 sites).

### Zn

The curves' zero, the half height of ZnI2's, lies at -91.24 eV on the scale with the file's constant. The cross-sections are in Mb per atom.

| Energy (eV) | Zn4HI7 (S24) | ZnI2 | Zn |
| --- | --- | --- | --- |
| -5.90 | 0 | 0 | 0.000228 |
| -5.65 | 0.000136 | 0 | 0.000274 |
| -5.40 | 0.0002 | 0.000127 | 0.000331 |
| -5.15 | 0.000278 | 0.000199 | 0.0004 |
| -4.90 | 0.000353 | 0.000315 | 0.000486 |
| -4.65 | 0.000424 | 0.000387 | 0.000599 |
| -4.40 | 0.000499 | 0.000475 | 0.000753 |
| -4.15 | 0.000593 | 0.000577 | 0.000989 |
| -3.90 | 0.000709 | 0.000676 | 0.0014 |
| -3.65 | 0.00083 | 0.000779 | 0.00224 |
| -3.40 | 0.000966 | 0.000899 | 0.00391 |
| -3.15 | 0.00113 | 0.00105 | 0.0066 |
| -2.90 | 0.00132 | 0.00122 | 0.00985 |
| -2.65 | 0.00157 | 0.00143 | 0.0128 |
| -2.40 | 0.0019 | 0.00169 | 0.0148 |
| -2.15 | 0.00234 | 0.00204 | 0.0162 |
| -1.90 | 0.00294 | 0.0025 | 0.0174 |
| -1.65 | 0.00378 | 0.00315 | 0.0191 |
| -1.40 | 0.00509 | 0.00412 | 0.021 |
| -1.15 | 0.00756 | 0.00581 | 0.0231 |
| -0.90 | 0.013 | 0.0092 | 0.0248 |
| -0.65 | 0.0249 | 0.0164 | 0.0259 |
| -0.40 | 0.0455 | 0.0295 | 0.0266 |
| -0.15 | 0.0696 | 0.0474 | 0.0272 |
| +0.10 | 0.087 | 0.0666 | 0.028 |
| +0.35 | 0.0939 | 0.0858 | 0.0289 |
| +0.60 | 0.0931 | 0.104 | 0.0295 |
| +0.85 | 0.0866 | 0.113 | 0.0294 |
| +1.10 | 0.0772 | 0.106 | 0.0287 |
| +1.35 | 0.0704 | 0.0931 | 0.0278 |
| +1.60 | 0.0685 | 0.0819 | 0.0271 |
| +1.85 | 0.0673 | 0.0708 | 0.0267 |
| +2.10 | 0.0621 | 0.0587 | 0.0267 |
| +2.35 | 0.0539 | 0.0496 | 0.0275 |
| +2.60 | 0.0465 | 0.0445 | 0.0288 |
| +2.85 | 0.0407 | 0.0407 | 0.03 |
| +3.10 | 0.0361 | 0.0372 | 0.0309 |
| +3.35 | 0.0325 | 0.0345 | 0.0315 |
| +3.60 | 0.0301 | 0.0329 | 0.032 |
| +3.85 | 0.0286 | 0.0319 | 0.0327 |
| +4.10 | 0.028 | 0.031 | 0.0337 |
| +4.35 | 0.0278 | 0.0303 | 0.0352 |
| +4.60 | 0.0277 | 0.0295 | 0.0369 |
| +4.85 | 0.0275 | 0.028 | 0.0383 |
| +5.10 | 0.0274 | 0.0257 | 0.0387 |
| +5.35 | 0.0273 | 0.0235 | 0.0384 |
| +5.60 | 0.0269 | 0.0222 | 0.0379 |
| +5.85 | 0.0262 | 0.0225 | 0.0376 |
| +6.10 | 0.0258 | 0.0241 | 0.0382 |
| +6.35 | 0.0263 | 0.0265 | 0.04 |
| +6.60 | 0.0279 | 0.029 | 0.0425 |
| +6.85 | 0.0299 | 0.0313 | 0.0446 |
| +7.10 | 0.0317 | 0.0333 | 0.0457 |
| +7.35 | 0.0326 | 0.0346 | 0.0459 |
| +7.60 | 0.0328 | 0.0345 | 0.0456 |
| +7.85 | 0.0327 | 0.0334 | 0.0452 |
| +8.10 | 0.0323 | 0.032 | 0.045 |
| +8.35 | 0.0318 | 0.0308 | 0.0449 |
| +8.60 | 0.0313 | 0.0305 | 0.0444 |
| +8.85 | 0.0309 | 0.0312 | 0.0434 |
| +9.10 | 0.0306 | 0.0321 | 0.0416 |
| +9.35 | 0.0305 | 0.0322 | 0.0393 |
| +9.60 | 0.0303 | 0.0317 | 0.0367 |
| +9.85 | 0.0301 | 0.0312 | 0.0341 |
| +10.10 | 0.0298 | 0.031 | 0.0319 |
| +10.35 | 0.0295 | 0.0311 | 0.0306 |
| +10.60 | 0.0293 | 0.0309 | 0.0298 |
| +10.85 | 0.0292 | 0.0298 | 0.0291 |
| +11.10 | 0.0292 | 0.0279 | 0.0282 |
| +11.35 | 0.0291 | 0.0262 | 0.0276 |
| +11.60 | 0.0288 | 0.0252 | 0.0277 |
| +11.85 | 0.0285 | 0.0248 | 0.0285 |
| +12.10 | 0.0281 | 0.0248 | 0.0294 |
| +12.35 | 0.028 | 0.0252 | 0.0301 |
| +12.60 | 0.0281 | 0.026 | 0.0299 |
| +12.85 | 0.0284 | 0.0269 | 0.0289 |
| +13.10 | 0.0285 | 0.0279 | 0.0276 |
| +13.35 | 0.0281 | 0.029 | 0.0268 |
| +13.60 | 0.0277 | 0.0301 | 0.0268 |
| +13.85 | 0.0276 | 0.0311 | 0.0273 |
| +14.10 | 0.0278 | 0.0315 | 0.0277 |
| +14.35 | 0.028 | 0.031 | 0.0279 |
| +14.60 | 0.0281 | 0.0294 | 0.0283 |
| +14.85 | 0.0283 | 0.0274 | 0.0291 |
| +15.10 | 0.0282 | 0.0256 | 0.0302 |
| +15.35 | 0.028 | 0.0247 | 0.031 |
| +15.60 | 0.0278 | 0.0248 | 0.0313 |
| +15.85 | 0.0275 | 0.0255 | 0.0311 |
| +16.10 | 0.027 | 0.0263 |  |
| +16.35 | 0.0263 | 0.0264 |  |
| +16.60 | 0.0258 | 0.0256 |  |
| +16.85 | 0.0252 | 0.0241 |  |
| +17.10 | 0.0245 | 0.0222 |  |

### I

The curves' zero, the half height of ZnI2's, lies at 591.25 eV on the scale with the file's constant. The cross-sections are in Mb per atom.

| Energy (eV) | Zn4HI7 (S24) | ZnI2 |
| --- | --- | --- |
| -2.80 | 0.000116 | 0.000117 |
| -2.55 | 0.000138 | 0.000141 |
| -2.30 | 0.000167 | 0.000171 |
| -2.05 | 0.000206 | 0.000208 |
| -1.80 | 0.000258 | 0.000257 |
| -1.55 | 0.000331 | 0.000327 |
| -1.30 | 0.00044 | 0.00043 |
| -1.05 | 0.000619 | 0.000595 |
| -0.80 | 0.000962 | 0.000894 |
| -0.55 | 0.00174 | 0.00154 |
| -0.30 | 0.00355 | 0.00311 |
| -0.05 | 0.00691 | 0.0064 |
| +0.20 | 0.0108 | 0.0109 |
| +0.45 | 0.0122 | 0.0133 |
| +0.70 | 0.01 | 0.0113 |
| +0.95 | 0.00664 | 0.0075 |
| +1.20 | 0.00449 | 0.00511 |
| +1.45 | 0.00378 | 0.00431 |
| +1.70 | 0.00376 | 0.004 |
| +1.95 | 0.00396 | 0.0037 |
| +2.20 | 0.00416 | 0.00357 |
| +2.45 | 0.00435 | 0.00387 |
| +2.70 | 0.00467 | 0.00468 |
| +2.95 | 0.0052 | 0.00582 |
| +3.20 | 0.00589 | 0.00671 |
| +3.45 | 0.00671 | 0.00698 |
| +3.70 | 0.00755 | 0.00687 |
| +3.95 | 0.00819 | 0.00688 |
| +4.20 | 0.00854 | 0.00724 |
| +4.45 | 0.00867 | 0.00777 |
| +4.70 | 0.00865 | 0.00819 |
| +4.95 | 0.00863 | 0.00833 |
| +5.20 | 0.00867 | 0.00829 |
| +5.45 | 0.0087 | 0.00833 |
| +5.70 | 0.0087 | 0.00853 |
| +5.95 | 0.00877 | 0.00865 |
| +6.20 | 0.00884 | 0.00859 |
| +6.45 | 0.00868 | 0.00842 |
| +6.70 | 0.00826 | 0.00827 |
| +6.95 | 0.0077 | 0.00808 |
| +7.20 | 0.00712 | 0.00775 |
| +7.45 | 0.00661 | 0.00733 |
| +7.70 | 0.00618 | 0.007 |
| +7.95 | 0.00585 | 0.0069 |
| +8.20 | 0.00568 | 0.00691 |
| +8.45 | 0.00567 | 0.00679 |
| +8.70 | 0.00576 | 0.00647 |
| +8.95 | 0.00589 | 0.00615 |
| +9.20 | 0.006 | 0.00589 |
| +9.45 | 0.00601 | 0.00561 |
| +9.70 | 0.00591 | 0.00534 |
| +9.95 | 0.0058 | 0.00524 |
| +10.20 | 0.00583 | 0.00532 |
| +10.45 | 0.00602 | 0.00547 |
| +10.70 | 0.00628 | 0.00567 |
| +10.95 | 0.00652 | 0.00588 |
| +11.20 | 0.0067 | 0.00603 |
| +11.45 | 0.00682 | 0.0061 |
| +11.70 | 0.00693 | 0.00623 |
| +11.95 | 0.00704 | 0.00647 |
| +12.20 | 0.00715 | 0.00675 |
| +12.45 | 0.00718 | 0.00695 |
| +12.70 | 0.00713 | 0.00705 |
| +12.95 | 0.00712 | 0.00704 |
| +13.20 | 0.00717 | 0.00693 |
| +13.45 | 0.00718 | 0.00683 |
| +13.70 | 0.00716 | 0.00683 |
| +13.95 | 0.00714 | 0.00684 |
| +14.20 | 0.00712 | 0.00682 |
| +14.45 | 0.00713 | 0.00682 |
| +14.70 | 0.00718 | 0.00692 |
| +14.95 | 0.00719 | 0.00708 |
| +15.20 | 0.00715 | 0.00728 |
| +15.45 | 0.0071 | 0.00756 |
| +15.70 | 0.00709 | 0.00788 |
| +15.95 | 0.00714 | 0.00803 |
| +16.20 | 0.00721 | 0.0079 |
| +16.45 | 0.00724 | 0.00756 |
| +16.70 | 0.00723 | 0.0072 |
| +16.95 | 0.00724 | 0.007 |
| +17.20 | 0.00725 | 0.00709 |
| +17.45 | 0.00721 | 0.00742 |
| +17.70 | 0.00716 | 0.00772 |
| +17.95 | 0.00708 | 0.00774 |
| +18.20 | 0.00697 | 0.00751 |
| +18.45 | 0.00685 | 0.00721 |
| +18.70 | 0.00674 | 0.00703 |
| +18.95 | 0.00663 | 0.00702 |

| Element | Phase | Fitted shift (eV) | The fit's uncertainty (eV) | Difference of image energies (eV) |
| --- | --- | --- | --- | --- |
| Zn | Zn4HI7 (S24) | -0.26 | 0.10 | 0.03 |
| I | Zn4HI7 (S24) | -0.06 | 0.06 | 0.03 |

| Element | Phase | Reference | Up to five most prominent maxima, in eV (height in Mb) | Misfit to the reference (%) | Shift that aligns them (eV) |
| --- | --- | --- | --- | --- | --- |
| Zn | Zn4HI7 (S24) | ZnI2 | +0.5 (0.0943), +7.5 (0.0328) | 12.2 | -0.26 ± 0.10 |
| Zn | ZnI2 | ZnI2 | +0.8 (0.113), +7.4 (0.0347), +14.1 (0.0315) | the reference |  |
| Zn | Zn | ZnI2 | +0.7 (0.0295), +7.3 (0.0459), +12.4 (0.0302) | 57.4 | shapes differ |
| I | Zn4HI7 (S24) | ZnI2 | +0.4 (0.0122), +6.2 (0.00884), +17.1 (0.00725) | 8.0 | -0.06 ± 0.06 |
| I | ZnI2 | ZnI2 | +0.5 (0.0133), +6.0 (0.00866), +15.9 (0.00803), +17.9 (0.00777) | the reference |  |

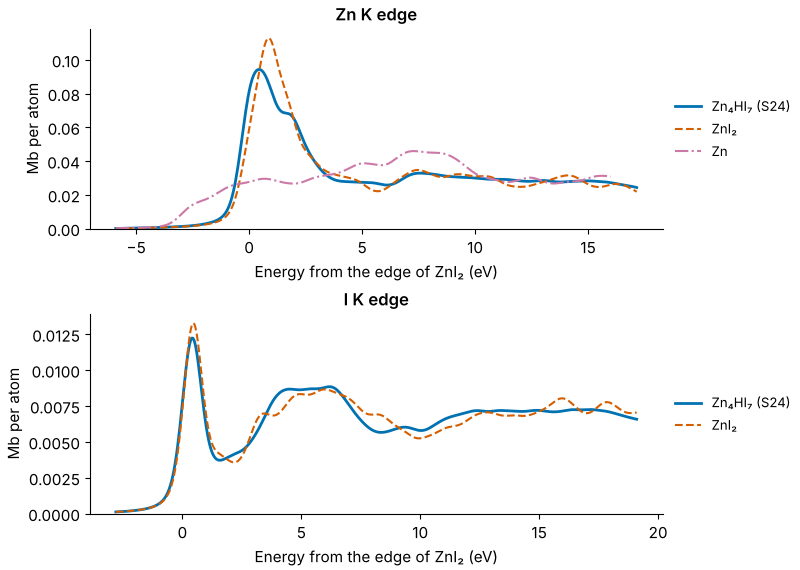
The K edges of a powder of Zn4HI7 (S24) and of its competing phases, with a whole core hole, in r²SCAN. Lines are broadened by a Gaussian of 0.7 eV and a Lorentzian of 0.4 eV. The hole's lifetime isn't included, and would blur a heavy element's edge much more.

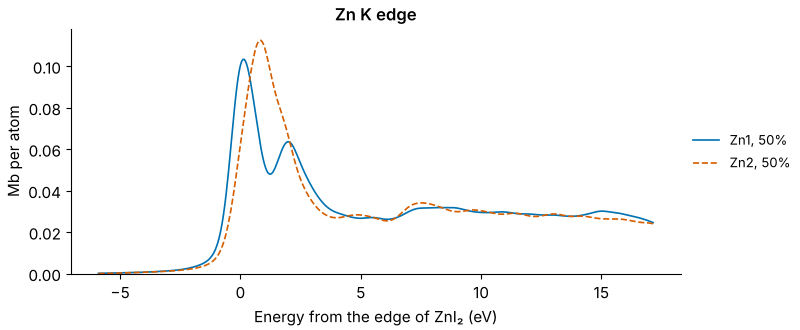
The K edges of single sites of Zn4HI7 (S24), each with the share of the element's atoms that it stands for.

## Wall times

Each is the whole time from the start to the converged result. Like runs can differ several times over from one machine to another.

```
VASP, r²SCAN, ground state, a hole in Zn1's 1s and its K edge, Zn4HI7 (S24), 72 atoms, 450 eV, 2×2×2 k-points, then 1740 bands on 3×2×2: 29.4 min on 60 virtual CPU cores (Intel(R) Xeon(R) Processor)
VASP, r²SCAN, ground state, a hole in Zn2's 1s and its K edge, Zn4HI7 (S24), 72 atoms, 450 eV, 2×2×2 k-points, then 1740 bands on 3×2×2: 38.9 min on 60 virtual CPU cores (Intel(R) Xeon(R) Processor)
VASP, r²SCAN, ground state, a hole in I2's 1s and its K edge, Zn4HI7 (S24), 72 atoms, 450 eV, 2×2×2 k-points, then 1740 bands on 3×2×2: 95.4 min on 60 virtual CPU cores (Intel(R) Xeon(R) Processor)
VASP, r²SCAN, ground state, a hole in Zn1's 1s and its K edge, ZnI2, 48 atoms, 450 eV, 2×2×2 k-points, then 1200 bands on 3×3×2: 18.6 min on 60 virtual CPU cores (Intel(R) Xeon(R) Processor)
VASP, r²SCAN, ground state, a hole in I1's 1s and its K edge, ZnI2, 48 atoms, 450 eV, 2×2×2 k-points, then 1200 bands on 3×3×2: 16.6 min on 60 virtual CPU cores (Intel(R) Xeon(R) Processor)
VASP, r²SCAN, ground state, a hole in Zn1's 1s and its K edge, Zn, 32 atoms, 450 eV, 5×5×5 k-points, then 464 bands on 5×6×6: 42.0 min on 16 virtual CPU cores (AMD EPYC)
```
